# Absorption with the atoms in motion: EuAs3W3O18, polymorph S1

The nominal charges in EuAs3W3O18 are Eu +3, As +5, W +6 and O -2.

## Absorption with the atoms in motion, of EuAs3W3O18 in polymorph S1

Structure: S1 (Cc), 50 atoms
Spins: collinear, with opposed sublattices (Eu↑, Eu↓), held fully ordered at every temperature; U − J: Eu 7.5 eV, from the calculation of the Hubbard U

Displacing a supercell's atoms lets light drive transitions that the static crystal forbids, by momentum or by symmetry, and it shifts and smears the allowed ones. So the independent-particle spectrum of the main supercell of 100 atoms, from the calculation of the gap against temperature, is compared at rest and as displaced for 300 K. Each is VASP's, in r²SCAN+rVV10+U at the held density, on a 3×2×2 mesh of 6 distinct wave vectors, with Gaussians of 0.1 eV. It is used up to 7.37 eV, within which the empty bands cover every transition. The density comes from one wave vector and the mesh need not have the crystal's symmetry, so directions that should be alike can differ a little.

### At rest

The least gap on the mesh is 3.3723 eV. VASP printed these diagonal components:

```
  frequency dependent IMAGINARY DIELECTRIC FUNCTION (independent particle, no local field effects) density-density
     E(ev)      X         Y         Z
    2.000000    0.000000    0.000000    0.000000
    2.100000    0.000000    0.000000    0.000000
    2.200000    0.000000    0.000000    0.000000
    2.300000    0.000000    0.000000    0.000000
    2.400000    0.000000    0.000000    0.000000
    2.500000    0.000000    0.000000    0.000000
    2.600000    0.000000    0.000000    0.000000
    2.700000    0.000000    0.000000    0.000000
    2.800000    0.000000    0.000000    0.000000
    2.900000    0.000000    0.000000    0.000000
    3.000000    0.000000    0.000000    0.000000
    3.100000    0.000001    0.000001    0.000000
    3.200000    0.000169    0.000107    0.000019
    3.300000    0.005284    0.003315    0.000857
    3.400000    0.033132    0.020728    0.010342
    3.500000    0.093483    0.057895    0.040315
    3.600000    0.169494    0.121689    0.072378
    3.700000    0.199153    0.218094    0.113757
    3.800000    0.262969    0.420236    0.162441
    3.900000    0.359329    0.688270    0.232095
    4.000000    0.494075    0.977414    0.343499
    4.100000    0.669945    1.308448    0.448197
    4.200000    0.882048    1.737082    0.507162
    4.300000    1.040549    2.276337    0.692566
    4.400000    1.278612    2.628057    0.978186
    4.500000    1.803767    2.746017    1.386564
    4.600000    2.456589    3.251884    1.878796
    4.700000    3.129117    3.614248    2.486533
    4.800000    4.003957    4.049602    3.153480
    4.900000    4.679234    4.564430    3.834306
    5.000000    4.850780    4.768569    4.090878
    5.100000    5.070324    4.786171    4.189009
    5.200000    5.676464    4.605472    4.460672
    5.300000    6.026134    4.519784    4.740760
    5.400000    6.441942    4.622680    5.006160
    5.500000    8.080286    4.209625    5.271406
    5.600000    8.993451    3.757830    5.228425
    5.700000    7.611156    3.824704    4.838121
    5.800000    6.918056    3.935664    4.891636
    5.900000    6.308073    3.985195    4.746796
    6.000000    5.514097    3.560009    4.556947
    6.100000    4.911287    3.390253    4.502102
    6.200000    4.679974    3.525387    4.426534
    6.300000    4.324203    3.464145    4.353683
    6.400000    3.921512    3.224576    4.197912
    6.500000    3.406879    3.244015    3.832653
    6.600000    3.174266    3.286483    3.673749
    6.700000    3.218397    3.014373    3.376570
    6.800000    3.090122    2.983940    3.055053
    6.900000    2.907871    3.067356    2.937881
    7.000000    2.964136    2.914884    3.114573
    7.100000    2.930514    2.509061    3.305522
    7.200000    2.897177    2.233794    3.253562
    7.300000    2.737812    2.077467    3.044799
```

### At 300 K, pattern 1, forward

The least gap on the mesh is 2.5116 eV. VASP printed these diagonal components:

```
  frequency dependent IMAGINARY DIELECTRIC FUNCTION (independent particle, no local field effects) density-density
     E(ev)      X         Y         Z
    2.000000    0.000000    0.000000    0.000000
    2.100000    0.000000    0.000000    0.000000
    2.200000    0.000000    0.000000    0.000000
    2.300000    0.000014    0.000055    0.000008
    2.400000    0.000507    0.001667    0.000266
    2.500000    0.004134    0.009553    0.002645
    2.600000    0.013780    0.021746    0.011547
    2.700000    0.027312    0.025976    0.023272
    2.800000    0.041570    0.039736    0.049776
    2.900000    0.060149    0.079011    0.076802
    3.000000    0.091227    0.128439    0.067103
    3.100000    0.138044    0.183421    0.060638
    3.200000    0.160669    0.277707    0.070302
    3.300000    0.196838    0.364118    0.075030
    3.400000    0.229719    0.411295    0.088844
    3.500000    0.229778    0.451965    0.126773
    3.600000    0.274730    0.539962    0.196460
    3.700000    0.358090    0.752599    0.312583
    3.800000    0.487788    1.098234    0.428696
    3.900000    0.714232    1.349969    0.607445
    4.000000    1.029331    1.479405    0.863419
    4.100000    1.468884    1.738901    1.192076
    4.200000    1.786985    1.916288    1.591883
    4.300000    2.031394    2.199415    1.852862
    4.400000    2.476361    2.679032    2.099685
    4.500000    2.949812    3.099788    2.325815
    4.600000    3.522025    3.482019    2.455505
    4.700000    3.963123    3.951333    2.675385
    4.800000    4.377004    4.517758    2.947142
    4.900000    4.849852    4.805482    3.107901
    5.000000    5.492693    4.891766    3.257195
    5.100000    6.014650    4.742788    3.437748
    5.200000    6.410685    4.621922    3.647644
    5.300000    6.709105    4.493070    3.800537
    5.400000    6.779062    4.385956    4.201054
    5.500000    6.665200    4.274501    4.555053
    5.600000    6.634390    4.084091    4.720972
    5.700000    6.496781    3.793828    4.841458
    5.800000    6.137961    3.527132    4.928565
    5.900000    5.724900    3.483452    4.892303
    6.000000    5.433390    3.431926    4.880317
    6.100000    4.839208    3.352599    4.817457
    6.200000    4.277273    3.313141    4.625326
    6.300000    3.935837    3.236967    4.455468
    6.400000    3.729727    3.120652    4.335390
    6.500000    3.640788    3.063519    4.168589
    6.600000    3.559746    2.989172    3.815600
    6.700000    3.379059    2.871147    3.643960
    6.800000    3.210269    2.864372    3.620204
    6.900000    3.078916    2.704519    3.447215
    7.000000    2.980041    2.523142    3.191999
    7.100000    2.939071    2.398030    3.044002
    7.200000    2.874253    2.305623    3.012071
    7.300000    2.789589    2.195417    2.956568
```

### At 300 K, pattern 1, reversed

The least gap on the mesh is 2.6558 eV. VASP printed these diagonal components:

```
  frequency dependent IMAGINARY DIELECTRIC FUNCTION (independent particle, no local field effects) density-density
     E(ev)      X         Y         Z
    2.000000    0.000000    0.000000    0.000000
    2.100000    0.000000    0.000000    0.000000
    2.200000    0.000000    0.000000    0.000000
    2.300000    0.000000    0.000000    0.000000
    2.400000    0.000002    0.000000    0.000003
    2.500000    0.000193    0.000030    0.000220
    2.600000    0.002491    0.000464    0.003147
    2.700000    0.009956    0.002568    0.010888
    2.800000    0.029281    0.008265    0.014880
    2.900000    0.039075    0.012245    0.012690
    3.000000    0.038024    0.023546    0.025827
    3.100000    0.046871    0.045599    0.042742
    3.200000    0.058251    0.067156    0.052565
    3.300000    0.086841    0.098351    0.075569
    3.400000    0.133725    0.150495    0.110328
    3.500000    0.217232    0.256488    0.158073
    3.600000    0.322358    0.483912    0.222226
    3.700000    0.444182    0.840635    0.329644
    3.800000    0.653127    1.327636    0.506335
    3.900000    0.883980    1.601740    0.685857
    4.000000    1.071140    1.791255    0.817909
    4.100000    1.299023    2.089479    0.942126
    4.200000    1.613287    2.325198    1.159216
    4.300000    1.924415    2.536447    1.512341
    4.400000    2.186509    2.845935    1.964708
    4.500000    2.590444    3.170980    2.416009
    4.600000    3.043675    3.269795    2.831750
    4.700000    3.624419    3.411607    3.435445
    4.800000    4.185807    3.759322    3.950648
    4.900000    4.655458    4.215589    4.246088
    5.000000    5.305639    4.495220    4.564138
    5.100000    5.813182    4.485585    4.694399
    5.200000    6.238214    4.403662    4.893938
    5.300000    6.706214    4.424864    5.216956
    5.400000    6.579770    4.307094    5.043563
    5.500000    6.162680    4.170172    4.755255
    5.600000    6.161733    4.091437    4.615058
    5.700000    6.478901    4.160508    4.805168
    5.800000    6.071302    3.996420    4.802460
    5.900000    5.724689    3.633837    4.568904
    6.000000    5.438244    3.542758    4.437628
    6.100000    5.102371    3.698456    4.335302
    6.200000    4.790446    3.747529    4.106483
    6.300000    4.371052    3.480470    3.973163
    6.400000    4.112394    3.245129    3.930518
    6.500000    3.943842    3.174455    3.850173
    6.600000    3.842525    3.102618    3.667210
    6.700000    3.675698    3.040607    3.606533
    6.800000    3.411911    2.908830    3.466095
    6.900000    3.207065    2.899425    3.368480
    7.000000    3.079084    3.019851    3.326506
    7.100000    2.966553    2.956736    3.168740
    7.200000    2.888748    2.791657    3.153232
    7.300000    2.834799    2.629888    3.232121
```

### At 300 K, pattern 2, forward

The least gap on the mesh is 2.7692 eV. VASP printed these diagonal components:

```
  frequency dependent IMAGINARY DIELECTRIC FUNCTION (independent particle, no local field effects) density-density
     E(ev)      X         Y         Z
    2.000000    0.000000    0.000000    0.000000
    2.100000    0.000000    0.000000    0.000000
    2.200000    0.000000    0.000000    0.000000
    2.300000    0.000000    0.000000    0.000000
    2.400000    0.000000    0.000000    0.000000
    2.500000    0.000000    0.000000    0.000000
    2.600000    0.000017    0.000013    0.000047
    2.700000    0.000399    0.000410    0.000835
    2.800000    0.002658    0.002684    0.003228
    2.900000    0.010854    0.006349    0.006622
    3.000000    0.040487    0.018228    0.017476
    3.100000    0.078668    0.041394    0.041617
    3.200000    0.127987    0.080067    0.061505
    3.300000    0.184134    0.176436    0.097443
    3.400000    0.280657    0.315778    0.172257
    3.500000    0.418857    0.506680    0.280905
    3.600000    0.602230    0.873747    0.410204
    3.700000    0.840980    1.147913    0.558353
    3.800000    1.100936    1.359684    0.748557
    3.900000    1.455983    1.724234    0.876019
    4.000000    1.757001    2.112939    1.103902
    4.100000    1.943016    2.188406    1.311369
    4.200000    2.091211    2.139695    1.539249
    4.300000    2.570027    2.602572    1.944500
    4.400000    3.262642    3.146882    2.327931
    4.500000    3.842820    3.587976    2.559384
    4.600000    4.291193    3.974898    2.871220
    4.700000    4.877227    4.193961    3.293191
    4.800000    5.541582    4.102728    3.549378
    4.900000    5.629025    3.894281    3.722388
    5.000000    5.585140    3.967410    4.008365
    5.100000    5.811503    4.058069    4.171823
    5.200000    6.013222    4.125812    4.168358
    5.300000    5.892207    4.319635    4.191902
    5.400000    6.239450    4.245201    4.392168
    5.500000    6.220652    3.925406    4.574799
    5.600000    5.817827    3.784163    4.661997
    5.700000    5.960640    3.767449    4.618954
    5.800000    5.821525    3.818436    4.323709
    5.900000    5.492394    3.949095    4.241284
    6.000000    5.220838    3.997584    4.063900
    6.100000    4.934129    3.900385    3.913594
    6.200000    4.452298    3.782303    3.896833
    6.300000    3.942876    3.646919    3.769017
    6.400000    3.512662    3.579560    3.652210
    6.500000    3.255395    3.608060    3.590563
    6.600000    3.076303    3.490204    3.562624
    6.700000    3.038488    3.273323    3.608320
    6.800000    2.953730    3.113970    3.491326
    6.900000    2.826601    2.952127    3.262601
    7.000000    2.745382    2.799176    3.133635
    7.100000    2.674825    2.673796    3.182443
    7.200000    2.724636    2.543887    3.134046
    7.300000    2.756791    2.344578    2.983087
```

### At 300 K, pattern 2, reversed

The least gap on the mesh is 3.0316 eV. VASP printed these diagonal components:

```
  frequency dependent IMAGINARY DIELECTRIC FUNCTION (independent particle, no local field effects) density-density
     E(ev)      X         Y         Z
    2.000000    0.000000    0.000000    0.000000
    2.100000    0.000000    0.000000    0.000000
    2.200000    0.000000    0.000000    0.000000
    2.300000    0.000000    0.000000    0.000000
    2.400000    0.000000    0.000000    0.000000
    2.500000    0.000000    0.000000    0.000000
    2.600000    0.000000    0.000000    0.000000
    2.700000    0.000000    0.000000    0.000000
    2.800000    0.000001    0.000004    0.000001
    2.900000    0.000042    0.000206    0.000066
    3.000000    0.000640    0.002096    0.000824
    3.100000    0.004158    0.008645    0.004918
    3.200000    0.017023    0.029950    0.018182
    3.300000    0.044612    0.069285    0.044757
    3.400000    0.082525    0.109356    0.088170
    3.500000    0.168851    0.196715    0.133907
    3.600000    0.283262    0.328439    0.182340
    3.700000    0.331617    0.511926    0.254658
    3.800000    0.374145    0.768084    0.349181
    3.900000    0.515754    1.016673    0.470218
    4.000000    0.729584    1.256656    0.630938
    4.100000    1.010590    1.465079    0.811775
    4.200000    1.338364    1.680609    1.042600
    4.300000    1.655241    1.906448    1.371263
    4.400000    1.950566    2.235280    1.793412
    4.500000    2.195770    2.734410    2.147285
    4.600000    2.582542    3.263056    2.499324
    4.700000    2.871415    3.756004    2.806838
    4.800000    2.954816    4.256077    2.959635
    4.900000    3.396476    4.594959    3.182513
    5.000000    4.241374    4.597805    3.616077
    5.100000    5.268326    4.764161    3.977436
    5.200000    5.753435    4.883703    4.334199
    5.300000    5.822501    4.790379    4.674655
    5.400000    6.058376    4.555345    4.798120
    5.500000    6.281387    4.259893    4.757386
    5.600000    6.421573    3.981325    4.741453
    5.700000    6.148485    3.819598    4.959940
    5.800000    5.737018    3.601262    4.980985
    5.900000    5.507929    3.385384    4.888840
    6.000000    5.380662    3.246403    4.814697
    6.100000    5.211991    3.131787    4.826476
    6.200000    4.950494    3.098618    4.807884
    6.300000    4.584204    3.037007    4.777807
    6.400000    4.217732    2.914311    4.596987
    6.500000    3.953530    2.791744    4.254992
    6.600000    3.730510    2.722537    3.802649
    6.700000    3.572403    2.587025    3.564737
    6.800000    3.456930    2.510266    3.457536
    6.900000    3.348574    2.463953    3.438058
    7.000000    3.281731    2.447043    3.398591
    7.100000    3.187909    2.377337    3.237562
    7.200000    3.125752    2.273274    3.176886
    7.300000    3.161821    2.261492    3.153500
```

### The onset and the weight

VASP's data file has the same curves more finely. Averaged over the three directions, over steps of 0.02 eV, and over each pair of arrangements, they are:

```
E (eV), at rest, pattern 1, pattern 2
2.34 0.0000 0.0001 0.0000
2.36 0.0000 0.0001 0.0000
2.38 0.0000 0.0002 0.0000
2.40 0.0000 0.0004 0.0000
2.42 0.0000 0.0007 0.0000
2.44 0.0000 0.0010 0.0000
2.46 0.0000 0.0015 0.0000
2.48 0.0000 0.0021 0.0000
2.50 0.0000 0.0028 0.0000
2.52 0.0000 0.0037 0.0000
2.54 0.0000 0.0048 0.0000
2.56 0.0000 0.0060 0.0000
2.58 0.0000 0.0074 0.0000
2.60 0.0000 0.0089 0.0000
2.62 0.0000 0.0104 0.0000
2.64 0.0000 0.0120 0.0001
2.66 0.0000 0.0135 0.0001
2.68 0.0000 0.0150 0.0002
2.70 0.0000 0.0167 0.0003
2.72 0.0000 0.0186 0.0004
2.74 0.0000 0.0209 0.0006
2.76 0.0000 0.0237 0.0009
2.78 0.0000 0.0270 0.0011
2.80 0.0000 0.0306 0.0014
2.82 0.0000 0.0343 0.0018
2.84 0.0000 0.0379 0.0022
2.86 0.0000 0.0412 0.0027
2.88 0.0000 0.0441 0.0032
2.90 0.0000 0.0467 0.0040
2.92 0.0000 0.0492 0.0051
2.94 0.0000 0.0518 0.0065
2.96 0.0000 0.0548 0.0084
2.98 0.0000 0.0584 0.0106
3.00 0.0000 0.0624 0.0133
3.02 0.0000 0.0668 0.0163
3.04 0.0000 0.0715 0.0195
3.06 0.0000 0.0763 0.0228
3.08 0.0000 0.0812 0.0263
3.10 0.0000 0.0862 0.0299
3.12 0.0000 0.0914 0.0339
3.14 0.0000 0.0968 0.0384
3.16 0.0000 0.1024 0.0434
3.18 0.0000 0.1083 0.0492
3.20 0.0001 0.1145 0.0558
3.22 0.0002 0.1209 0.0633
3.24 0.0005 0.1276 0.0717
3.26 0.0010 0.1346 0.0811
3.28 0.0018 0.1420 0.0915
3.30 0.0032 0.1495 0.1028
3.32 0.0052 0.1571 0.1152
3.34 0.0080 0.1647 0.1286
3.36 0.0116 0.1722 0.1430
3.38 0.0160 0.1797 0.1584
3.40 0.0214 0.1874 0.1749
3.42 0.0278 0.1956 0.1928
3.44 0.0352 0.2047 0.2123
3.46 0.0437 0.2149 0.2340
3.48 0.0533 0.2266 0.2579
3.50 0.0639 0.2402 0.2845
3.52 0.0754 0.2557 0.3136
3.54 0.0872 0.2733 0.3449
3.56 0.0991 0.2932 0.3781
3.58 0.1104 0.3154 0.4123
3.60 0.1212 0.3401 0.4467
3.62 0.1313 0.3673 0.4806
3.64 0.1414 0.3972 0.5136
3.66 0.1519 0.4301 0.5455
3.68 0.1636 0.4664 0.5766
3.70 0.1772 0.5065 0.6076
3.72 0.1930 0.5504 0.6392
3.74 0.2116 0.5978 0.6722
3.76 0.2328 0.6477 0.7071
3.78 0.2563 0.6990 0.7442
3.80 0.2820 0.7502 0.7836
3.82 0.3092 0.8001 0.8251
3.84 0.3374 0.8476 0.8686
3.86 0.3664 0.8923 0.9140
3.88 0.3960 0.9342 0.9611
3.90 0.4266 0.9738 1.0099
3.92 0.4586 1.0120 1.0601
3.94 0.4924 1.0501 1.1114
3.96 0.5282 1.0892 1.1633
3.98 0.5659 1.1307 1.2149
4.00 0.6050 1.1757 1.2650
4.02 0.6450 1.2249 1.3122
4.04 0.6853 1.2783 1.3550
4.06 0.7258 1.3354 1.3928
4.08 0.7668 1.3949 1.4257
4.10 0.8090 1.4550 1.4550
4.12 0.8526 1.5144 1.4831
4.14 0.8977 1.5719 1.5131
4.16 0.9443 1.6271 1.5477
4.18 0.9924 1.6802 1.5893
4.20 1.0422 1.7321 1.6392
4.22 1.0946 1.7838 1.6978
4.24 1.1500 1.8364 1.7648
4.26 1.2092 1.8910 1.8397
4.28 1.2717 1.9486 1.9215
4.30 1.3365 2.0097 2.0085
4.32 1.4015 2.0751 2.0990
4.34 1.4644 2.1448 2.1906
4.36 1.5232 2.2186 2.2810
4.38 1.5773 2.2959 2.3686
4.40 1.6283 2.3754 2.4526
4.42 1.6796 2.4557 2.5332
4.44 1.7363 2.5352 2.6116
4.46 1.8034 2.6126 2.6891
4.48 1.8844 2.6871 2.7666
4.50 1.9795 2.7587 2.8447
4.52 2.0858 2.8277 2.9236
4.54 2.1982 2.8951 3.0033
4.56 2.3116 2.9623 3.0839
4.58 2.4222 3.0306 3.1652
4.60 2.5289 3.1010 3.2470
4.62 2.6333 3.1745 3.3289
4.64 2.7381 3.2519 3.4097
4.66 2.8461 3.3336 3.4881
4.68 2.9590 3.4199 3.5629
4.70 3.0769 3.5104 3.6327
4.72 3.1994 3.6038 3.6969
4.74 3.3261 3.6976 3.7550
4.76 3.4576 3.7892 3.8068
4.78 3.5943 3.8758 3.8528
4.80 3.7358 3.9559 3.8938
4.82 3.8796 4.0299 3.9308
4.84 4.0202 4.0998 3.9653
4.86 4.1510 4.1688 3.9988
4.88 4.2650 4.2397 4.0331
4.90 4.3579 4.3136 4.0702
4.92 4.4288 4.3898 4.1117
4.94 4.4803 4.4662 4.1589
4.96 4.5175 4.5397 4.2124
4.98 4.5460 4.6073 4.2718
5.00 4.5700 4.6672 4.3363
5.02 4.5919 4.7188 4.4042
5.04 4.6127 4.7626 4.4740
5.06 4.6334 4.8001 4.5436
5.08 4.6556 4.8335 4.6112
5.10 4.6823 4.8647 4.6749
5.12 4.7164 4.8957 4.7327
5.14 4.7592 4.9277 4.7830
5.16 4.8093 4.9616 4.8243
5.18 4.8626 4.9976 4.8562
5.20 4.9138 5.0361 4.8794
5.22 4.9586 5.0768 4.8958
5.24 4.9959 5.1185 4.9083
5.26 5.0282 5.1591 4.9198
5.28 5.0601 5.1955 4.9328
5.30 5.0960 5.2245 4.9488
5.32 5.1381 5.2432 4.9678
5.34 5.1863 5.2505 4.9892
5.36 5.2390 5.2469 5.0112
5.38 5.2954 5.2344 5.0315
5.40 5.3576 5.2159 5.0477
5.42 5.4298 5.1938 5.0571
5.44 5.5167 5.1701 5.0575
5.46 5.6199 5.1456 5.0481
5.48 5.7353 5.1210 5.0291
5.50 5.8530 5.0973 5.0031
5.52 5.9579 5.0759 4.9738
5.54 6.0340 5.0590 4.9459
5.56 6.0680 5.0487 4.9234
5.58 6.0530 5.0462 4.9086
5.60 5.9908 5.0517 4.9018
5.62 5.8910 5.0634 4.9007
5.64 5.7687 5.0780 4.9018
5.66 5.6411 5.0912 4.9007
5.68 5.5233 5.0983 4.8938
5.70 5.4263 5.0953 4.8786
5.72 5.3548 5.0799 4.8548
5.74 5.3079 5.0516 4.8236
5.76 5.2802 5.0119 4.7877
5.78 5.2632 4.9637 4.7502
5.80 5.2481 4.9106 4.7140
5.82 5.2268 4.8562 4.6811
5.84 5.1940 4.8035 4.6520
5.86 5.1472 4.7545 4.6259
5.88 5.0863 4.7105 4.6015
5.90 5.0127 4.6717 4.5775
5.92 4.9282 4.6375 4.5531
5.94 4.8354 4.6073 4.5283
5.96 4.7375 4.5797 4.5033
5.98 4.6387 4.5536 4.4785
6.00 4.5443 4.5273 4.4540
6.02 4.4594 4.4994 4.4293
6.04 4.3884 4.4689 4.4038
6.06 4.3335 4.4350 4.3771
6.08 4.2943 4.3976 4.3489
6.10 4.2685 4.3575 4.3197
6.12 4.2523 4.3155 4.2898
6.14 4.2417 4.2728 4.2596
6.16 4.2332 4.2299 4.2291
6.18 4.2236 4.1869 4.1977
6.20 4.2103 4.1433 4.1646
6.22 4.1912 4.0984 4.1290
6.24 4.1650 4.0519 4.0905
6.26 4.1316 4.0040 4.0490
6.28 4.0917 3.9558 4.0051
6.30 4.0471 3.9090 3.9596
6.32 3.9994 3.8656 3.9137
6.34 3.9493 3.8271 3.8684
6.36 3.8967 3.7945 3.8249
6.38 3.8408 3.7678 3.7839
6.40 3.7811 3.7458 3.7457
6.42 3.7183 3.7268 3.7101
6.44 3.6548 3.7085 3.6762
6.46 3.5941 3.6887 3.6431
6.48 3.5400 3.6660 3.6098
6.50 3.4952 3.6401 3.5756
6.52 3.4604 3.6115 3.5401
6.54 3.4344 3.5817 3.5037
6.56 3.4145 3.5520 3.4669
6.58 3.3969 3.5234 3.4312
6.60 3.3779 3.4962 3.3977
6.62 3.3541 3.4701 3.3672
6.64 3.3240 3.4447 3.3403
6.66 3.2873 3.4195 3.3164
6.68 3.2460 3.3943 3.2947
6.70 3.2032 3.3695 3.2740
6.72 3.1623 3.3451 3.2536
6.74 3.1255 3.3211 3.2327
6.76 3.0938 3.2970 3.2108
6.78 3.0667 3.2724 3.1878
6.80 3.0432 3.2469 3.1639
6.82 3.0223 3.2205 3.1394
6.84 3.0038 3.1935 3.1150
6.86 2.9883 3.1669 3.0913
6.88 2.9771 3.1414 3.0690
6.90 2.9714 3.1177 3.0488
6.92 2.9719 3.0963 3.0305
6.94 2.9775 3.0768 3.0139
6.96 2.9860 3.0584 2.9984
6.98 2.9939 3.0398 2.9831
7.00 2.9974 3.0200 2.9676
7.02 2.9938 2.9986 2.9516
7.04 2.9821 2.9760 2.9355
7.06 2.9633 2.9532 2.9194
7.08 2.9400 2.9317 2.9039
7.10 2.9151 2.9123 2.8890
7.12 2.8910 2.8954 2.8751
7.14 2.8685 2.8804 2.8621
7.16 2.8464 2.8662 2.8502
7.18 2.8225 2.8520 2.8395
7.20 2.7945 2.8376 2.8298
7.22 2.7614 2.8230 2.8208
7.24 2.7244 2.8089 2.8117
7.26 2.6861 2.7959 2.8018
7.28 2.6504 2.7839 2.7902
7.30 2.6205 2.7731 2.7768
7.32 2.5986 2.7631 2.7620
7.34 2.5849 2.7537 2.7468
```

Each is summed from zero, a row standing for 0.01 eV on either side, and the table gives the photon energy by which the area reaches each value. Areas are used since the mesh leaves spikes in the curve itself.

| Area under ε₂ from zero (eV) | Reached at rest by (eV) | At 300 K, pattern 1 (eV) | At 300 K, pattern 2 (eV) | Shift (meV) |
| --- | --- | --- | --- | --- |
| 0.01 | 3.559 | 2.937 | 3.241 | −470 ± 152 |
| 0.03 | 3.704 | 3.192 | 3.407 | −405 ± 107 |
| 0.1 | 3.929 | 3.567 | 3.626 | −332 ± 29 |
| 0.3 | 4.199 | 3.898 | 3.901 | −299 ± 1 |
| 1 | 4.611 | 4.354 | 4.354 | −257 ± 1 |
| 3 | 5.119 | 4.952 | 4.949 | −168 ± 2 |

The area in each window, in eV, shows how the motion changes the absorption there.

| Window (eV) | At rest | At 300 K |
| --- | --- | --- |
| 2.0 to 2.5 | 0.0000 | 0.0001 ± 0.0001 |
| 2.5 to 3.0 | 0.0000 | 0.0073 ± 0.0061 |
| 3.0 to 3.5 | 0.0052 | 0.0594 ± 0.0091 |
| 3.5 to 4.0 | 0.1330 | 0.3440 ± 0.0174 |
| 4.0 to 4.5 | 0.6083 | 0.9564 ± 0.0034 |
| 4.5 to 5.0 | 1.7007 | 1.8519 ± 0.0080 |
| 5.0 to 5.5 | 2.5221 | 2.4757 ± 0.0498 |
| 5.5 to 6.0 | 2.6963 | 2.4170 ± 0.0372 |
| 6.0 to 6.5 | 2.0305 | 2.0224 ± 0.0016 |
| 6.5 to 7.0 | 1.5826 | 1.6353 ± 0.0204 |

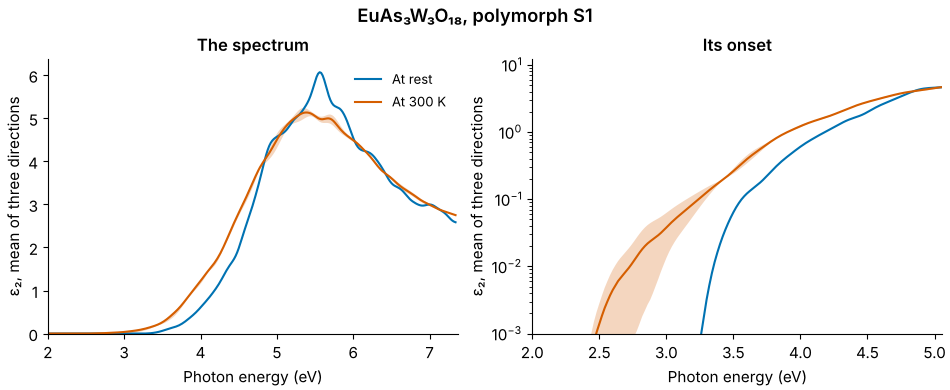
The imaginary part of the permittivity in a supercell of 100 atoms, at rest and displaced as at 300 K, on a linear and a logarithmic scale. The shading spans the two pairs of arrangements. Both curves have the same Gaussian smearing of 0.1 eV.

### Limits

The mesh's least gap at rest is 3.37 eV, against 3.33 eV at the wave vectors where the gap's shift is followed. A mesh this coarse can leave false peaks in either curve, and no finer one was tried.

The smallest areas can follow the smearing's tail and each arrangement's outermost levels, whose least gaps on the mesh are 2.51, 2.66, 2.77 and 3.03 eV. Those depend on the supercell's size, so these shifts aren't the gap's.

Electrons and holes don't interact, the gap is that of r²SCAN+rVV10+U, and spin–orbit coupling, thermal expansion and polar waves longer than the supercell are left out.

The bars are half the difference between two pairs of arrangements, and at least one in the last digit. They cover sampling alone, and two pairs can agree by chance.

The displacements are those of PET-MAD's harmonic phonons, and DFT's restoring work on them is 1.04 times the harmonic one.

### Wall time and hardware

VASP, r²SCAN+rVV10+U with spin, self-consistent density and optical spectrum of a supercell of 100 atoms: 45 min of wall time in one run, on 60 virtual x86-64 CPUs of shared hosts, with one rank on each or on every other one
VASP, r²SCAN+rVV10+U with spin, self-consistent density and optical spectrum of a supercell of 100 atoms: a median of 167.5 min of wall time each (88 to 316 over 4 runs, to the nearest minute), on 16 virtual x86-64 CPUs of shared hosts
